# Polymorphs under pressure: K4TaNbVSbO12, polymorph S14

DFT here is VASP in r²SCAN+rVV10.

The nominal charges in K4TaNbVSbO12 are K +1, Ta +5, Nb +5, V +5, Sb +5 and O -2.

## The polymorphs of K4TaNbVSbO12 under pressure

Pressure favours the denser polymorph, since its free energy rises at a rate equal to its volume. All are counted from S14, which has the lowest free energy at 300 K among those calculated in DFT, though it need not have the lowest static energy. To first order, one that lies ΔF above it and differs in volume by ΔV overtakes it at P = −ΔF/ΔV, where one GPa times one Å³ is 6.2415 meV. The static energy ΔE gives a second estimate, without vibrations or the orderings' entropy.

No new runs are needed for this. A static energy is that of the polymorph's lowest state, as it was relaxed for the ranking in r²SCAN+rVV10, with no spin–orbit coupling, and a volume is the mean over its states by their shares at 300 K. The free energies are those of the polymorphs' ranking, which adds the learned potential's harmonic vibrations and the orderings' entropy to DFT's energies. A relaxation settles a volume only roughly, so a ΔV within a chosen 0.5%, here 0.062 Å³/atom, is taken to leave the crossing unresolved.

| polymorph | volume (Å³/atom) | ΔV (Å³/atom) | ΔF at 300 K (meV/atom) | static ΔE (meV/atom) | crossing at 300 K (GPa) | static crossing (GPa) |
| --- | --- | --- | --- | --- | --- | --- |
| S14 | 12.353 | 0.000 | 0.00 | 0.00 | — | — |
| F2 | 13.286 | +0.933 | +17.98 | +20.37 | none | none |
| F3 | 13.249 | +0.896 | +22.20 | +24.90 | none | none |
| S723 | 13.403 | +1.050 | +23.16 | +21.70 | none | none |
| S1607 | 12.948 | +0.595 | +32.82 | +31.36 | none | none |
| S1735 | 14.523 | +2.170 | +43.02 | +41.88 | none | none |

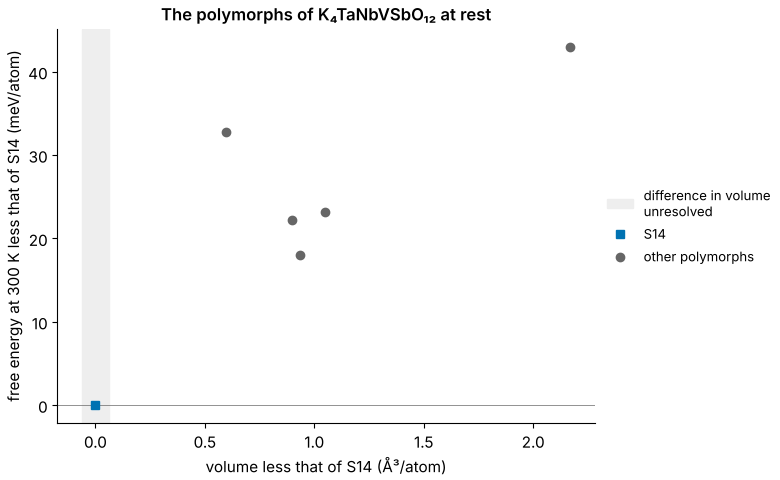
Each polymorph's free energy at 300 K against its static volume, both counted from those of S14. Pressure favours the points to the left.

First order neglects that two polymorphs may compress differently, so it holds only at a pressure that is small beside the bulk modulus. That of S14 is 172.1 GPa, and the order is followed to a fifth of it, 34.4 GPa. No polymorph that is more than 0.5% denser overtakes S14 at 300 K up to 34.4 GPa.

### How far to trust it

The thermal terms are the learned potential's and harmonic, which is poor for a polymorph with soft modes, and nothing here measures their error. The volumes are static ones at rest, so thermal expansion is left out. Only polymorphs that were calculated in DFT are compared, so a denser one that is high at rest would be missed, and so would decomposition into other compounds.
